# Thermoelectric transport: Na4MnSiPt2Pb4CSeF36, polymorph F3

The bands are VASP's, in r²SCAN, with a Hubbard U where the polymorph has one.

The nominal charges in Na4MnSiPt2Pb4CSeF36 are Na +1, Mn +4, Si +4, Pt +4, Pb +2, C +4, Se +4 and F -1.

## Thermoelectric transport in Na4MnSiPt2Pb4CSeF36 (F3)

The values are those of one ordering, F3-1, which stands for 84% of the polymorph at 300 K. The other orderings are left out, and so is the scattering by disorder. The bands, and any rates of scattering, are those of the calculation of the carriers.

### From the bands alone

The Seebeck coefficient S is the mean entropy that a carrier takes with it, over its charge. It depends on how the time between collisions changes with energy, and not on its size, so with few carriers, all of one kind, the bands nearly settle it. Rigid bands are filled to each doping. Two simple models show how much it hangs on the scattering: one time for all carriers, and a rate in proportion to the density of states, as sound waves give. σ/τ is the conductivity for each second of that one time. A mean S is tr(σS)/tr σ, in which each direction counts by its conductivity, so off-diagonal terms can put it outside the three entries shown. The second model's rate can turn the sign of S, which is that model's doing and no prediction. Where heat excites about as many carriers as the doping gives, electrons and holes cancel in S, which then hangs on the gap and on the ratio of their times.

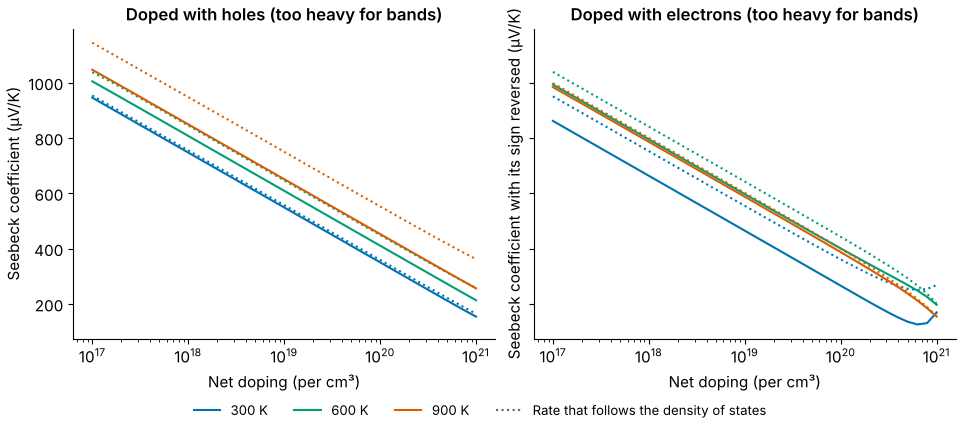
The Seebeck coefficient of Na4MnSiPt2Pb4CSeF36 (F3) from its bands alone, for grains side by side. Solid lines give every carrier the same time between collisions, and dotted ones a rate of scattering in proportion to the density of states. Where the carriers are too heavy for bands, the values are only formal.

With holes, which are too heavy for band transport, so that these are formal values, BoltzTraP2's sums give the following, with S in μV/K:

| T (K) | Net doping per cm³ | Fermi level into the band (eV) | S xx | S yy | S zz | Mean S | Mean S in the second model | σ/τ (S/(m s)) |
| --- | --- | --- | --- | --- | --- | --- | --- | --- |
| 300 | 10¹⁷ | −0.253 | +1004 | +951 | +930 | +946 | +954 | 3.45×10¹³ |
| 300 | 3×10¹⁷ | −0.225 | +910 | +856 | +835 | +851 | +859 | 1.03×10¹⁴ |
| 300 | 10¹⁸ | −0.194 | +806 | +752 | +732 | +747 | +755 | 3.45×10¹⁴ |
| 300 | 3×10¹⁸ | −0.165 | +711 | +658 | +637 | +653 | +661 | 1.03×10¹⁵ |
| 300 | 10¹⁹ | −0.134 | +608 | +554 | +533 | +549 | +557 | 3.44×10¹⁵ |
| 300 | 3×10¹⁹ | −0.106 | +513 | +459 | +438 | +454 | +463 | 1.03×10¹⁶ |
| 300 | 10²⁰ | −0.074 | +410 | +355 | +334 | +350 | +359 | 3.38×10¹⁶ |
| 300 | 3×10²⁰ | −0.044 | +316 | +261 | +238 | +256 | +265 | 9.71×10¹⁶ |
| 300 | 10²¹ | −0.007 | +213 | +162 | +133 | +154 | +164 | 2.80×10¹⁷ |
| 600 | 10¹⁷ | −0.540 | +1046 | +1005 | +990 | +1005 | +1038 | 2.09×10¹³ |
| 600 | 3×10¹⁷ | −0.483 | +955 | +910 | +895 | +911 | +949 | 6.28×10¹³ |
| 600 | 10¹⁸ | −0.421 | +851 | +806 | +791 | +807 | +845 | 2.09×10¹⁴ |
| 600 | 3×10¹⁸ | −0.364 | +756 | +711 | +697 | +713 | +750 | 6.27×10¹⁴ |
| 600 | 10¹⁹ | −0.302 | +653 | +608 | +593 | +609 | +647 | 2.09×10¹⁵ |
| 600 | 3×10¹⁹ | −0.245 | +558 | +513 | +498 | +514 | +552 | 6.26×10¹⁵ |
| 600 | 10²⁰ | −0.182 | +454 | +409 | +395 | +411 | +449 | 2.07×10¹⁶ |
| 600 | 3×10²⁰ | −0.124 | +359 | +314 | +300 | +316 | +356 | 6.09×10¹⁶ |
| 600 | 10²¹ | −0.056 | +255 | +210 | +197 | +213 | +258 | 1.90×10¹⁷ |
| 900 | 10¹⁷ | −0.838 | +1114 | +1015 | +1011 | +1047 | +1144 | 1.64×10¹³ |
| 900 | 3×10¹⁷ | −0.752 | +1020 | +921 | +918 | +953 | +1051 | 4.92×10¹³ |
| 900 | 10¹⁸ | −0.659 | +917 | +817 | +814 | +849 | +948 | 1.64×10¹⁴ |
| 900 | 3×10¹⁸ | −0.574 | +822 | +723 | +719 | +755 | +854 | 4.92×10¹⁴ |
| 900 | 10¹⁹ | −0.480 | +719 | +619 | +616 | +651 | +750 | 1.64×10¹⁵ |
| 900 | 3×10¹⁹ | −0.395 | +624 | +524 | +521 | +557 | +656 | 4.91×10¹⁵ |
| 900 | 10²⁰ | −0.301 | +521 | +420 | +417 | +453 | +553 | 1.63×10¹⁶ |
| 900 | 3×10²⁰ | −0.214 | +427 | +325 | +322 | +359 | +460 | 4.83×10¹⁶ |
| 900 | 10²¹ | −0.115 | +325 | +218 | +217 | +256 | +362 | 1.54×10¹⁷ |

With four different tenths of the k-points left out of the fit, the mean S at 300 K and 10¹⁹ holes per cm³ is +548.7, +548.5, +548.2 and +548.4.

With electrons, which are too heavy for band transport, so that these are formal values, BoltzTraP2's sums give the following, with S in μV/K:

| T (K) | Net doping per cm³ | Fermi level into the band (eV) | S xx | S yy | S zz | Mean S | Mean S in the second model | σ/τ (S/(m s)) |
| --- | --- | --- | --- | --- | --- | --- | --- | --- |
| 300 | 10¹⁷ | −0.241 | −832 | −826 | −951 | −862 | −951 | 3.38×10¹² |
| 300 | 3×10¹⁷ | −0.212 | −737 | −731 | −856 | −767 | −856 | 1.01×10¹³ |
| 300 | 10¹⁸ | −0.181 | −633 | −628 | −752 | −663 | −752 | 3.37×10¹³ |
| 300 | 3×10¹⁸ | −0.153 | −538 | −533 | −658 | −569 | −658 | 1.01×10¹⁴ |
| 300 | 10¹⁹ | −0.122 | −434 | −429 | −554 | −465 | −554 | 3.36×10¹⁴ |
| 300 | 3×10¹⁹ | −0.093 | −339 | −333 | −461 | −370 | −461 | 9.94×10¹⁴ |
| 300 | 10²⁰ | −0.060 | −231 | −225 | −364 | −266 | −361 | 3.17×10¹⁵ |
| 300 | 3×10²⁰ | −0.028 | −126 | −118 | −292 | −172 | −280 | 8.30×10¹⁵ |
| 300 | 10²¹ | +0.028 | +6 | +39 | −332 | −169 | −268 | 1.74×10¹⁶ |
| 600 | 10¹⁷ | −0.490 | −880 | −853 | −1057 | −993 | −1039 | 3.96×10¹² |
| 600 | 3×10¹⁷ | −0.434 | −785 | −758 | −962 | −898 | −944 | 1.19×10¹³ |
| 600 | 10¹⁸ | −0.371 | −682 | −654 | −859 | −795 | −841 | 3.96×10¹³ |
| 600 | 3×10¹⁸ | −0.315 | −587 | −560 | −764 | −700 | −746 | 1.19×10¹⁴ |
| 600 | 10¹⁹ | −0.252 | −483 | −456 | −660 | −597 | −642 | 3.97×10¹⁴ |
| 600 | 3×10¹⁹ | −0.195 | −388 | −361 | −565 | −503 | −547 | 1.19×10¹⁵ |
| 600 | 10²⁰ | −0.130 | −284 | −255 | −460 | −401 | −443 | 4.01×10¹⁵ |
| 600 | 3×10²⁰ | −0.066 | −191 | −156 | −360 | −310 | −343 | 1.25×10¹⁶ |
| 600 | 10²¹ | +0.033 | −109 | −55 | −211 | −197 | −201 | 5.86×10¹⁶ |
| 900 | 10¹⁷ | −0.745 | −906 | −873 | −1005 | −984 | −998 | 5.21×10¹² |
| 900 | 3×10¹⁷ | −0.660 | −812 | −779 | −911 | −890 | −904 | 1.56×10¹³ |
| 900 | 10¹⁸ | −0.566 | −708 | −675 | −808 | −786 | −800 | 5.21×10¹³ |
| 900 | 3×10¹⁸ | −0.481 | −614 | −580 | −713 | −691 | −706 | 1.56×10¹⁴ |
| 900 | 10¹⁹ | −0.387 | −510 | −476 | −609 | −587 | −602 | 5.22×10¹⁴ |
| 900 | 3×10¹⁹ | −0.301 | −415 | −381 | −513 | −492 | −506 | 1.57×10¹⁵ |
| 900 | 10²⁰ | −0.205 | −311 | −277 | −407 | −387 | −400 | 5.32×10¹⁵ |
| 900 | 3×10²⁰ | −0.110 | −216 | −179 | −303 | −288 | −297 | 1.68×10¹⁶ |
| 900 | 10²¹ | +0.025 | −110 | −69 | −160 | −154 | −156 | 6.85×10¹⁶ |

With four different tenths of the k-points left out of the fit, the mean S at 300 K and 10¹⁹ electrons per cm³ is −465.0, −464.6, −465.1 and −464.7.

### Limits

The error bar on a Seebeck coefficient from the bands alone is its largest change when a tenth of the k-points is left out of the fit. That covers the sampling alone, and not the functional or the model. Spin–orbit coupling is left out of F3-1, though heavy elements make up much of a band edge in the run that relaxed the cell, so that side's mass is uncertain. U − J is 2.5 eV on Mn d, as fixed by matching HSE06's moment in this compound. The moments were started parallel, which needn't be the lowest order, and the cell ended with 3.0 μB. That state is kept at every temperature. That parts the two spins' edges by 5 meV for holes and 525 meV for electrons. Once heat disorders the moments both spins would count alike, which can double a band's effective density of states and add up to (k/e) ln 2 to the size of its Seebeck coefficient. Any open shell's filling is the one in which the run settled, and wasn't compared with others. No power factor is given. Moments that heat has disordered would scatter the carriers and change their bands, which this calculation leaves out. The holes are so heavy that they may hop, and the Seebeck coefficient of a band then doesn't apply. The electrons are so heavy that they may hop, and the Seebeck coefficient of a band then doesn't apply. The bands are taken as rigid, and as they are at 0 K. Whether the crystal can be doped so far, or survives these temperatures, isn't decided here.
